# Inelastic neutron scattering: Bi3SbW3I32, polymorph S8

The nominal charges in Bi3SbW3I32 are Bi +3, Sb +5, W +6 and I -1.

The phonons here are calculated in the learned interatomic potential that was used for the structure search.

A neutron that creates a phonon loses that phonon's energy, so the scattering at each momentum transfer Q maps the spectrum. For one mode of angular frequency ω and eigenvector e, the strength is |Σ b·exp(−Q·U·Q/2)·(Q·e)/√m|²·(n + 1)·ħ/(2ω). Σ runs over the primitive cell's N atoms, b is the natural element's coherent scattering length in pymatgen's table, U the atom's mean square displacement, m its mass and n the mode's occupation. The dynamical matrix is taken at Q with the atoms' positions in its phases, so e already holds the phase factor through which the atoms interfere. S(Q, E) is the sum of the strengths in an energy bin, averaged over the directions of Q, and divided by N and by the bin's width. Modes under 0.1 THz are left out.

## Polymorph S8

The phonons are the learned potential's, from a supercell of 1170 atoms. In each of 40 shells of Q, 0.25 1/Å thick, 100 vectors were drawn at random. The table gives S(Q, E) in thousandths of fm² per meV and atom, averaged over ranges of Q in 1/Å. Empty rows are skipped. Below the optical modes the scattering comes from few of the vectors, and is the least sure. Warming fills the low modes, but its thermal factor also weakens every one-phonon line, so the warm spectrum can lie under the cold one at high energies.

| Energy (meV) | 20 K, Q 0 to 2 | 20 K, Q 2 to 4 | 20 K, Q 4 to 6 | 20 K, Q 6 to 8 | 20 K, Q 8 to 10 | 300 K, Q 2 to 10 |
| --- | --- | --- | --- | --- | --- | --- |
| 0.0 to 0.6 | 4.6 | 20.0 | 73.2 | 104.8 | 190.6 | 279.3 |
| 0.6 to 1.3 | 15.2 | 121.1 | 191.9 | 388.1 | 808.1 | 937.8 |
| 1.3 to 1.9 | 18.1 | 166.0 | 337.5 | 706.4 | 1012.8 | 1198.4 |
| 1.9 to 2.6 | 15.2 | 132.6 | 318.6 | 588.0 | 816.8 | 840.1 |
| 2.6 to 3.2 | 15.2 | 122.2 | 301.9 | 535.2 | 795.1 | 665.9 |
| 3.2 to 3.8 | 12.4 | 108.8 | 275.5 | 482.3 | 677.0 | 545.1 |
| 3.8 to 4.5 | 11.3 | 99.1 | 247.6 | 442.3 | 664.1 | 457.9 |
| 4.5 to 5.1 | 10.2 | 87.8 | 216.1 | 383.1 | 550.5 | 360.4 |
| 5.1 to 5.8 | 7.5 | 60.9 | 156.4 | 276.2 | 399.3 | 238.4 |
| 5.8 to 6.4 | 6.9 | 53.5 | 142.0 | 242.5 | 361.9 | 191.4 |
| 6.4 to 7.1 | 5.7 | 47.4 | 123.5 | 211.4 | 298.8 | 156.1 |
| 7.1 to 7.7 | 6.0 | 45.3 | 114.3 | 214.4 | 304.2 | 143.4 |
| 7.7 to 8.3 | 4.4 | 30.6 | 82.4 | 137.6 | 210.2 | 92.4 |
| 8.3 to 9.0 | 3.6 | 26.8 | 65.7 | 115.3 | 176.5 | 73.3 |
| 9.0 to 9.6 | 2.3 | 17.7 | 44.4 | 78.5 | 118.3 | 49.0 |
| 9.6 to 10.3 | 2.5 | 17.4 | 46.3 | 83.4 | 126.5 | 48.1 |
| 10.3 to 10.9 | 3.7 | 26.9 | 69.0 | 127.2 | 177.9 | 68.0 |
| 10.9 to 11.5 | 4.0 | 26.1 | 72.1 | 127.5 | 185.6 | 65.0 |
| 11.5 to 12.2 | 3.0 | 19.3 | 52.0 | 91.5 | 134.6 | 45.6 |
| 12.2 to 12.8 | 1.9 | 11.8 | 31.2 | 57.5 | 88.3 | 27.4 |
| 12.8 to 13.5 | 0.6 | 3.2 | 8.8 | 14.5 | 22.9 | 7.2 |
| 13.5 to 14.1 | 1.4 | 8.0 | 20.6 | 38.0 | 55.3 | 16.3 |
| 14.1 to 14.8 | 1.5 | 8.4 | 22.4 | 39.7 | 59.2 | 18.2 |
| 14.8 to 15.4 | 2.1 | 13.7 | 35.4 | 61.7 | 92.5 | 30.1 |
| 15.4 to 16.0 | 1.7 | 9.7 | 26.0 | 47.5 | 66.4 | 20.9 |
| 16.0 to 16.7 | 2.0 | 10.7 | 28.1 | 49.6 | 71.7 | 21.4 |
| 16.7 to 17.3 | 0.9 | 4.7 | 12.0 | 20.6 | 30.8 | 8.6 |
| 17.3 to 18.0 | 0.9 | 3.9 | 10.3 | 16.8 | 26.2 | 6.6 |
| 18.0 to 18.6 | 1.1 | 6.0 | 15.0 | 25.6 | 39.8 | 10.9 |
| 18.6 to 19.2 | 0.7 | 3.2 | 7.8 | 16.4 | 23.6 | 6.3 |
| 19.2 to 19.9 | 0.8 | 3.2 | 8.8 | 15.7 | 25.2 | 6.4 |
| 19.9 to 20.5 | 1.1 | 4.8 | 12.1 | 24.0 | 34.8 | 9.4 |
| 20.5 to 21.2 | 1.3 | 6.2 | 17.9 | 32.2 | 47.7 | 13.0 |
| 21.2 to 21.8 | 0.6 | 2.7 | 7.5 | 13.8 | 22.1 | 5.6 |
| 21.8 to 22.5 | 0.9 | 3.9 | 10.3 | 19.3 | 28.5 | 7.3 |
| 22.5 to 23.1 | 0.5 | 2.0 | 5.6 | 10.4 | 16.3 | 3.9 |
| 23.1 to 23.7 | 0.5 | 1.7 | 4.7 | 9.2 | 14.5 | 3.9 |
| 24.4 to 25.0 | 0.4 | 1.6 | 4.6 | 9.1 | 14.1 | 3.0 |

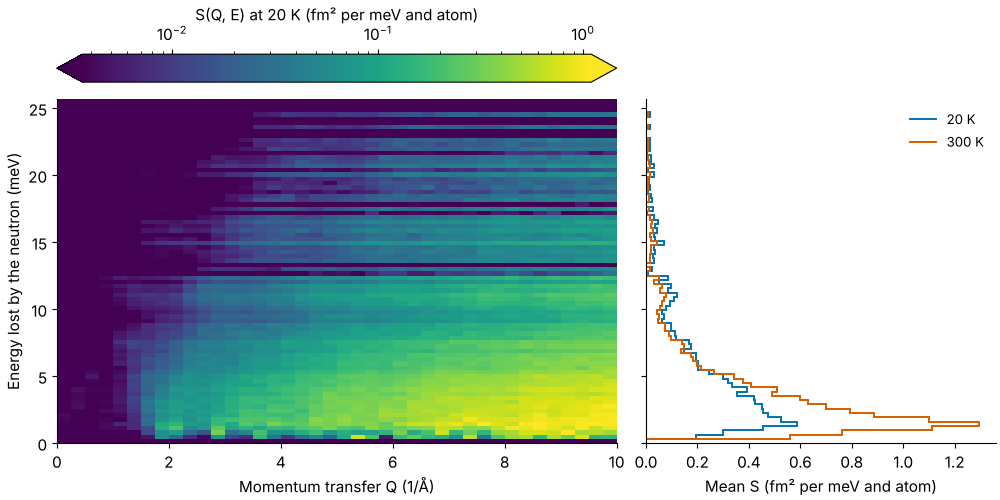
The coherent one-phonon scattering by a powder of S8 at 20 K (left, on a logarithmic scale), and its mean over Q from 2 to 10 1/Å at two temperatures (right). The speckle comes from sampling 100 vectors in each shell of Q.

These are the peaks of the mean spectrum at 20 K. A peak is a bin, 0.32 meV wide, that stands over three combined standard errors above the dip between it and any higher one. The search starts after the first bin that lies wholly above 0.1 THz, and at most the ten highest are listed.

| Energy (meV) | THz | S (fm² per meV and atom) | Standard error of S over ten batches of directions |
| --- | --- | --- | --- |
| 1.4 | 0.35 | 0.5883 | ±0.0126 |
| 4.0 | 0.97 | 0.3929 | ±0.0052 |
| 7.2 | 1.75 | 0.1737 | ±0.0025 |
| 9.5 | 2.29 | 0.0690 | ±0.0015 |
| 11.1 | 2.68 | 0.1187 | ±0.0016 |
| 11.7 | 2.83 | 0.0980 | ±0.0022 |
| 12.3 | 2.99 | 0.0860 | ±0.0009 |
| 14.9 | 3.61 | 0.0681 | ±0.0008 |
| 15.9 | 3.84 | 0.0443 | ±0.0006 |
| 16.5 | 3.99 | 0.0460 | ±0.0008 |

## Limits

As a test, six supercells were drawn from the harmonic phonons' own distribution of displacements, with zero-point motion. This is the rms force that the harmonic constants miss in them, as a share of the whole, at the first of 100, 300 and 600 K where it passes 40%. The test's supercell is smaller than the phonons', and has harmonic constants of its own. A large share need not shift an element's mean frequency much.

| T (K) | All atoms of S8 | Sb | I | W | Bi |
| --- | --- | --- | --- | --- | --- |
| 600 | 47% | 47% | 47% | 50% | 44% |

The bars cover the sampling alone. Incoherent scattering, absorption, scattering by several phonons and the modes' widths are left out, as is which Q and E an instrument can reach. In S8 47% of the rms force at 600 K isn't harmonic, so its values at that temperature and above are rough. No separate long-range electric term is added to the phonons, so the splitting of longitudinal from transverse optical modes is missing at Γ and rough near it.
